# Isotope shifts of the vibrations: Li2Cr2AsBr5, polymorph S634

The nominal charges in Li2Cr2AsBr5 are Li +1, Cr +3, As -3 and Br -1.

The modes are from r²SCAN+rVV10 with a Hubbard U of 3.8 eV on Cr, in our DFT code. The log of the vibrations tells of the spins and the U.

Changing an isotope changes the masses and leaves the force constants alone, so the shifts show which atoms each line belongs to. The dynamical matrix was built again from the force constants that were calculated for the vibrations at Γ, with each of the elements below in turn given another mass, and modes were paired by the overlap of their eigenvectors. A star marks a pair whose squared overlap is under 0.7, where the new mass mixes neighbouring modes and the shift means little. The masses are physical constants.

| Element | Usual mass (amu) | Substituted mass (amu) |
| --- | --- | --- |
| Li | 6.940 | 6.015 |
| Cr | 51.996 | 53.939 |
| Br | 79.904 | 80.916 |

| cm⁻¹ | Symmetry | Li's share (%), and shift with ⁶Li (cm⁻¹) | Cr's share (%), and shift with ⁵⁴Cr (cm⁻¹) | Br's share (%), and shift with ⁸¹Br (cm⁻¹) |
| --- | --- | --- | --- | --- |
| 41.3 | A | 2, 0.06 | 9, -0.07 | 87, -0.23 |
| 49.5 | A | 2, 0.07 | 6, -0.06 | 91, -0.28 |
| 54.2 | A | 3, 0.10 | 3, -0.03 | 88, -0.30 |
| 55.5 | A | 4, 0.15 | 4, -0.04 | 86, -0.30 |
| 63.7 | A | 5, 0.20 | 6, -0.07 | 84, -0.33 |
| 65.3 | A | 6, 0.24 | 4, -0.05 | 89, -0.36 |
| 67.6 | A | 3, 0.12 | 6, -0.07 | 86, -0.36 |
| 70.8 | A | 4, 0.21 | 7, -0.09 | 82, -0.36 |
| 74.0 | A | 3, 0.17 | 5, -0.07 | 88, -0.41 |
| 76.5 | A | 7, 0.35 | 4, -0.05 | 84, -0.40 |
| 80.7 | A | 3, 0.16 | 12, -0.19 | 84, -0.43 |
| 83.9 | A | 1, 0.06 | 9, -0.15 | 86, -0.45 |
| 88.2 | A | 2, 0.10 | 11, -0.18 | 87, -0.48 |
| 88.9 | A | 2, 0.10 | 16, -0.26 | 80, -0.45 |
| 92.3 | A | 1, 0.08 | 13, -0.22 | 82, -0.47 |
| 94.9 | A | 3, 0.18 | 11, -0.19 | 84, -0.50 |
| 96.1 | A | 1, 0.09 | 12, -0.21 | 51, -0.31 |
| 97.9 | A | 1, 0.08 | 10, -0.19 | 81, -0.50 |
| 101.7 | A | 1, 0.09 | 8, -0.15 | 54, -0.35 |
| 104.6 | A | 1, 0.06 | 11, -0.22 | 40, -0.26 |
| 110.2 | A | 1, 0.07 | 7, -0.14 | 51, -0.36 |
| 111.3 | A | 1, 0.09 | 5, -0.10 | 78, -0.53 |
| 114.6 | A | 2, 0.13 | 4, -0.09 | 71, -0.51 |
| 116.4 | A | 4, 0.26 | 11, -0.25 | 67, -0.49 |
| 122.1 | A | 1, 0.10 | 3, -0.06 | 58, -0.45 |
| 126.3 | A | 1, 0.04 | 3, -0.07 | 88, -0.70 |
| 130.2 | A | 4, 0.27 | 14, -0.34 | 64, -0.52 |
| 134.0 | A | 2, 0.17 | 5, -0.13 | 91, -0.77 |
| 136.6 | A | 1, 0.04 | 3, -0.07 | 89, -0.76 |
| 137.3 | A | 4, 0.30 | 4, -0.09 | 83, -0.71 |
| 142.2 | A | 2, 0.16 | 3, -0.08 | 87, -0.77 |
| 150.8 | A | 34, 2.51 | 12, -0.33 | 32, -0.31 |
| 155.2 | A | 4, 0.35 | 15, -0.42 | 53, -0.51 |
| 162.6 | A | 43, 6.74 | 6, -0.18 | 42, -0.42 |
| 175.4 | A | 58, 4.69* | 24, -0.87 | 13, -0.14 |
| 183.3 | A | 16, 4.88* | 61, -1.92 | 15, -0.17 |
| 187.5 | A | 1, 0.02 | 72, -2.45 | 16, -0.18 |
| 195.8 | A | 2, 0.26 | 73, -2.57 | 18, -0.22 |
| 206.7 | A | 63, 6.13* | 23, -0.98 | 10, -0.13 |
| 210.5 | A | 1, 0.21 | 80, -3.04 | 16, -0.20 |
| 214.6 | A | 8, 2.97* | 71, -2.70 | 16, -0.22 |
| 223.2 | A | 2, 0.29 | 72, -2.90 | 22, -0.30 |
| 226.3 | A | 14, 3.41* | 58, -2.44 | 18, -0.25 |
| 227.7 | A | 6, 0.16 | 74, -2.96 | 19, -0.27 |
| 238.1 | A | 62, 10.60 | 18, -0.80 | 6, -0.09 |
| 241.8 | A | 8, 0.78 | 61, -2.72 | 10, -0.16 |
| 243.5 | A | 6, 0.73 | 70, -3.00 | 14, -0.21 |
| 252.8 | A | 20, 4.21 | 63, -2.91 | 15, -0.24 |
| 261.6 | A | 34, 8.37 | 43, -2.01 | 7, -0.11 |
| 269.4 | A | 86, 17.72 | 7, -0.29 | 7, -0.11 |
| 283.4 | A | 84, 18.43 | 10, -0.47 | 4, -0.06 |
| 295.6 | A | 90, 19.97 | 5, -0.24 | 5, -0.10 |
| 311.6 | A | 94, 21.85 | 1, -0.07 | 4, -0.09 |
| 323.0 | A | 93, 22.37 | 1, -0.06 | 6, -0.12 |
| 330.6 | A | 93, 22.85 | 1, -0.07 | 6, -0.12 |
| 367.9 | A | 97, 26.45 | 0, -0.03 | 3, -0.06 |
| 387.0 | A | 96, 27.50 | 0, -0.01 | 4, -0.10 |

For a small change of mass, or a mode that the element dominates, and unless the mode mixes with a near one of its own symmetry, a shift is close to ω[√(1 − s(1 − m/m′)) − 1], where m and m′ are the two masses and s is the element's share of the kinetic energy. That is exact for a diatomic molecule, and for any mode to first order in the change of mass. For the mode at 387 cm⁻¹ (A) with ⁶Li that is 387.0 × [√(1 − 0.957 × -0.1538) − 1] = 27.48 cm⁻¹, against 27.50 from the whole matrix. The shifts are harmonic, and leave out the change of volume and the disorder of a mixture of isotopes.

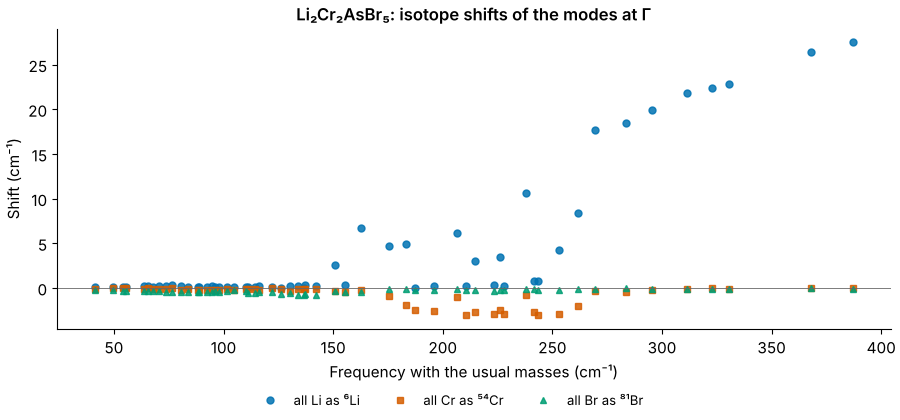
How far each real mode at Γ of polymorph S634 of Li2Cr2AsBr5 moves when all atoms of one element are given another isotope's mass.
